# The melt: density, structure, diffusion and viscosity: Pd2SCl6, polymorph S2

The nominal charges in Pd2SCl6 are Pd +4, S -2 and Cl -1.

Classical molecular dynamics of the melt in a learned interatomic potential, with diffusion from mean squared displacements and viscosity from the Green–Kubo relation. A melt has no memory of a polymorph, so this holds for the composition. The box holds 216 atoms for 82 ps, so the melt cannot part into two liquids or lose a gas as a real one might, and diffusion in so small a box is somewhat too slow. The nuclei are classical, and the potential has no explicit electrons.

A box of 216 atoms was melted at 1513 K and drawn out into a cube. Copies were run at 1.05, 1.2 and 1.35 times 1040 K, from which a slab of polymorph S2 showed signs of melting beside its melt in the runs on the crystal. The melting point may lie well below that. Each settled for 12 ps and was measured for 20 ps at zero pressure, and then ran for 50 ps at its mean volume with a weak thermostat. The time step was 3 fs.

A run is left out if it swelled to over 2.5 times the volume of the crystal at rest, as when something boils off, or if its volume drifted steadily by over 6% from the first three tenths of the measured stretch to the last three. So is any run hotter than one that swelled.

| T (K) | Volume over the crystal's | Drift (%) | Kept |
| --- | --- | --- | --- |
| 1090 | 1.82 ± 0.06 | -5.9 | yes |
| 1250 | 2.01 ± 0.18 | 25.0 | no |
| 1400 | 2.25 ± 0.18 | 21.8 | no |

At 1090 K the volume still changed by over 3%, so the values there are rough.

## Density and heat capacity

The enthalpy is measured from the crystal at rest, whose volume is 24.56 Å³ per atom. Errors are from five blocks, and are doubled, since a melt's blocks are correlated. The density is 1.66054 × 50.844/V, where 50.844 is the mean atomic mass.

| T set (K) | T found (K) | Enthalpy (meV/atom) | V (Å³/atom) | Density (g/cm³) |
| --- | --- | --- | --- | --- |
| 1090 | 1118 | 383.0 ± 2.9 | 44.77 ± 1.38 | 1.886 ± 0.058 |

A melt that is still settling, or boiling, shows a drift. These are successive tenths of each measured stretch, as the enthalpy and V.

| Tenth | 1090 K |
| --- | --- |
| 1 | 396.0, 44.95 |
| 2 | 381.3, 45.90 |
| 3 | 379.2, 46.20 |
| 4 | 382.7, 46.69 |
| 5 | 383.2, 46.26 |
| 6 | 381.7, 44.53 |
| 7 | 373.8, 44.25 |
| 8 | 386.8, 44.17 |
| 9 | 379.5, 42.19 |
| 10 | 385.9, 42.60 |

## Structure

g(r) is the density of one element's atoms at a distance r from another's, over their mean density. It was gathered in steps of 0.05 Å, and is printed in steps of 0.1 Å from the first that isn't empty.

At 1090 K:

| r (Å) | S–S | S–Cl | S–Pd | Cl–Cl | Cl–Pd | Pd–Pd |
| --- | --- | --- | --- | --- | --- | --- |
| 1.75 | 0 | 0.03 | 0 | 0 | 0 | 0 |
| 1.85 | 0 | 1.13 | 0 | 0 | 0 | 0 |
| 1.95 | 0 | 8.85 | 0.03 | 0 | 0 | 0 |
| 2.05 | 0 | 10.89 | 0.69 | 0 | 0.27 | 0 |
| 2.15 | 0 | 3.89 | 3.02 | 0 | 3.89 | 0 |
| 2.25 | 0 | 0.77 | 4.04 | 0 | 11.70 | 0 |
| 2.35 | 0 | 0.08 | 2.22 | 0 | 12.28 | 0 |
| 2.45 | 0 | 0.04 | 1.15 | 0 | 6.24 | 0 |
| 2.55 | 0 | 0.09 | 0.31 | 0.01 | 2.12 | 0.02 |
| 2.65 | 0.06 | 0.14 | 0.17 | 0.02 | 0.63 | 0.32 |
| 2.75 | 0.03 | 0.22 | 0.06 | 0.12 | 0.26 | 0.52 |
| 2.85 | 0.03 | 0.31 | 0.05 | 0.45 | 0.16 | 1.21 |
| 2.95 | 0.07 | 0.45 | 0.03 | 1.05 | 0.18 | 2.02 |
| 3.05 | 0.09 | 0.51 | 0.09 | 1.81 | 0.24 | 2.80 |
| 3.15 | 0.13 | 0.68 | 0.10 | 2.32 | 0.38 | 3.58 |
| 3.25 | 0.16 | 0.81 | 0.14 | 2.45 | 0.50 | 4.28 |
| 3.35 | 0.24 | 0.91 | 0.14 | 2.20 | 0.53 | 4.21 |
| 3.45 | 0.35 | 0.90 | 0.17 | 1.87 | 0.64 | 3.43 |
| 3.55 | 0.42 | 0.78 | 0.21 | 1.56 | 0.58 | 2.17 |
| 3.65 | 0.41 | 0.70 | 0.25 | 1.27 | 0.58 | 1.49 |
| 3.75 | 0.46 | 0.70 | 0.30 | 1.10 | 0.52 | 1.19 |
| 3.85 | 0.42 | 0.73 | 0.27 | 0.94 | 0.52 | 1.00 |
| 3.95 | 0.52 | 0.66 | 0.41 | 0.88 | 0.50 | 0.99 |
| 4.05 | 0.74 | 0.70 | 0.43 | 0.82 | 0.51 | 0.87 |
| 4.15 | 0.58 | 0.68 | 0.52 | 0.76 | 0.58 | 0.86 |
| 4.25 | 0.55 | 0.73 | 0.58 | 0.78 | 0.66 | 0.62 |
| 4.35 | 0.61 | 0.81 | 0.62 | 0.88 | 0.68 | 0.47 |
| 4.45 | 0.73 | 1.04 | 0.70 | 1.21 | 0.81 | 0.34 |
| 4.55 | 0.71 | 1.04 | 0.73 | 1.55 | 0.87 | 0.37 |
| 4.65 | 0.87 | 1.09 | 0.83 | 1.53 | 1.01 | 0.38 |
| 4.75 | 0.99 | 1.04 | 0.91 | 1.32 | 1.11 | 0.42 |
| 4.85 | 0.93 | 1.02 | 0.93 | 1.04 | 1.25 | 0.49 |
| 4.95 | 0.95 | 0.97 | 1.02 | 0.90 | 1.39 | 0.53 |
| 5.05 | 1.05 | 0.99 | 1.09 | 0.85 | 1.51 | 0.58 |
| 5.15 | 1.02 | 1.04 | 1.10 | 0.81 | 1.60 | 0.65 |
| 5.25 | 1.11 | 1.03 | 1.12 | 0.83 | 1.59 | 0.78 |
| 5.35 | 0.96 | 0.99 | 1.17 | 0.89 | 1.43 | 0.75 |
| 5.45 | 1.06 | 0.98 | 1.12 | 0.88 | 1.31 | 0.84 |
| 5.55 | 1.07 | 1.03 | 1.20 | 0.86 | 1.20 | 0.83 |
| 5.65 | 1.10 | 0.99 | 1.21 | 0.91 | 1.09 | 0.87 |
| 5.75 | 0.93 | 0.99 | 1.06 | 0.93 | 1.05 | 1.03 |
| 5.85 | 1.24 | 0.99 | 1.07 | 0.95 | 0.96 | 1.07 |
| 5.95 | 1.09 | 1.01 | 1.06 | 0.93 | 0.99 | 1.11 |

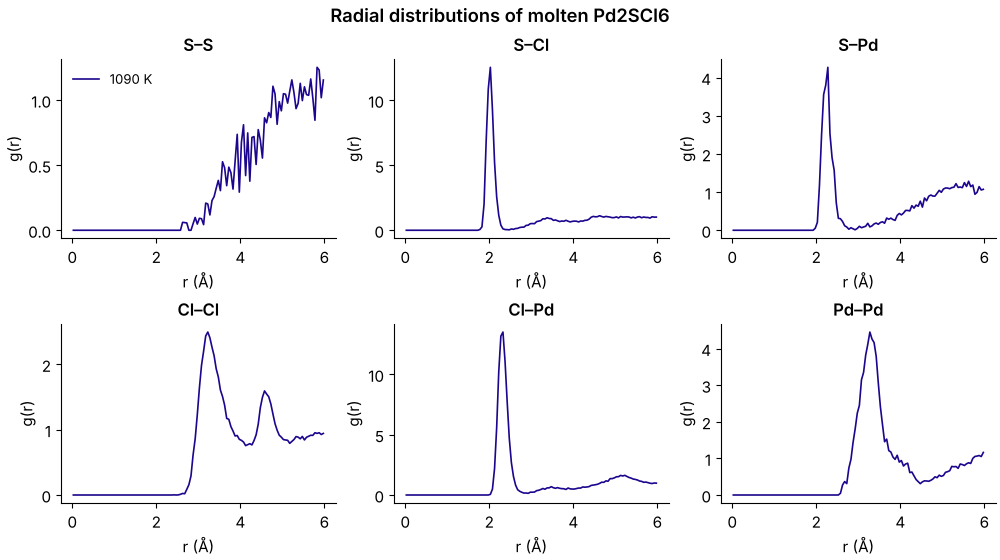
The radial distribution of each pair of elements in molten Pd2SCl6, at 1090 K.

The number of neighbours is the integral of 4πr²ρ g(r) out to the minimum after the first peak, on the finer steps. A peak under 0.8 doesn't count, and a pair is left out unless g(r), smoothed, then falls to under 1 and under 0.6 of the peak within the range gathered.

| T (K) | Pair | Peak (Å) | Height | Minimum (Å) | Of the second round the first | Of the first round the second |
| --- | --- | --- | --- | --- | --- | --- |
| 1090 | S–Cl | 2.02 | 12.5 | 2.50 | 1.98 | 0.33 |
| 1090 | S–Pd | 2.27 | 4.3 | 2.90 | 0.38 | 0.19 |
| 1090 | Cl–Cl | 3.23 | 2.5 | 4.20 | 4.36 | 4.36 |
| 1090 | Cl–Pd | 2.33 | 13.5 | 2.90 | 1.28 | 3.84 |
| 1090 | Pd–Pd | 3.28 | 4.5 | 4.50 | 2.36 | 2.36 |

The same integral, out to about a covalent bond's length, shows bonds between elements that were given negative nominal charges, which those charges don't allow for. The crystal's are counted for as many atoms.

| T (K) | Pair | Within (Å) | Bonds in the box |
| --- | --- | --- | --- |
| crystal at rest | S–Cl | 2.35 | 48.0 |
| 1090 | S–Cl | 2.35 | 47.4 |

## Diffusion

The mean squared displacement of S, in Å²:

| Time (ps) | 1090 K |
| --- | --- |
| 0.1 | 0.40 |
| 0.2 | 1.24 |
| 0.3 | 2.32 |
| 0.4 | 3.44 |
| 0.7 | 6.81 |
| 1.2 | 12.40 |
| 1.9 | 19.98 |
| 3.1 | 32.06 |
| 5.0 | 48.83 |
| 7.5 | 69.49 |
| 10.0 | 87.11 |
| 12.5 | 101.19 |
| 15.0 | 116.27 |
| 17.5 | 132.57 |
| 20.0 | 146.90 |

The mean squared displacement of Cl, in Å²:

| Time (ps) | 1090 K |
| --- | --- |
| 0.1 | 0.38 |
| 0.2 | 1.01 |
| 0.3 | 1.76 |
| 0.4 | 2.57 |
| 0.7 | 4.92 |
| 1.2 | 8.25 |
| 1.9 | 12.33 |
| 3.1 | 18.57 |
| 5.0 | 27.09 |
| 7.5 | 37.05 |
| 10.0 | 44.91 |
| 12.5 | 51.69 |
| 15.0 | 58.19 |
| 17.5 | 64.73 |
| 20.0 | 69.42 |

The mean squared displacement of Pd, in Å²:

| Time (ps) | 1090 K |
| --- | --- |
| 0.1 | 0.15 |
| 0.2 | 0.35 |
| 0.3 | 0.56 |
| 0.4 | 0.82 |
| 0.7 | 1.66 |
| 1.2 | 3.06 |
| 1.9 | 4.86 |
| 3.1 | 7.54 |
| 5.0 | 10.95 |
| 7.5 | 14.98 |
| 10.0 | 17.68 |
| 12.5 | 20.26 |
| 15.0 | 22.50 |
| 17.5 | 23.85 |
| 20.0 | 24.16 |

D is a sixth of the slope between a tenth and four tenths of the run, with an error from resampling the atoms. The table has it in 10⁻⁵ cm²/s, which is a tenth of an Å²/ps.

| Element | 1090 K |
| --- | --- |
| S | 10.68 ± 1.68 |
| Cl | 4.65 ± 0.54 |
| Pd | 1.48 ± 0.13 |

## Viscosity

The viscosity is V/kT times the integral of a shear stress's correlation with itself. Five independent shear stresses were followed, each in two halves of the run, and the error is the standard error of those ten. The table has the integral in mPa s against its upper limit.

| Limit (ps) | 1090 K |
| --- | --- |
| 0.2 | 0.26 ± 0.02 |
| 0.4 | 0.30 ± 0.03 |
| 0.6 | 0.32 ± 0.05 |
| 0.8 | 0.31 ± 0.05 |
| 1.0 | 0.32 ± 0.06 |
| 1.2 | 0.34 ± 0.07 |
| 1.4 | 0.37 ± 0.08 |
| 1.6 | 0.36 ± 0.08 |
| 1.8 | 0.35 ± 0.08 |
| 2.0 | 0.36 ± 0.09 |
| 2.2 | 0.39 ± 0.10 |
| 2.4 | 0.39 ± 0.10 |
| 2.6 | 0.39 ± 0.11 |
| 2.8 | 0.41 ± 0.11 |
| 3.0 | 0.39 ± 0.13 |
| 3.2 | 0.40 ± 0.14 |
| 3.4 | 0.41 ± 0.16 |
| 3.6 | 0.43 ± 0.18 |
| 3.8 | 0.42 ± 0.19 |
| 4.0 | 0.39 ± 0.20 |

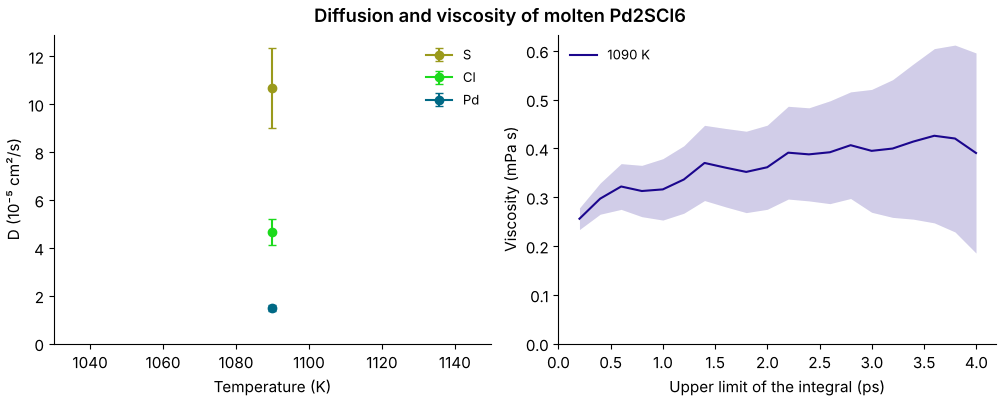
Each element's diffusion coefficient in molten Pd2SCl6 at the one temperature that was kept (left), and the Green–Kubo integral of its shear stress with its standard error (right). Its noise grows with the limit, so a viscosity is read from the first stretch that rises by under 15%, if there is one, and leaves out any later drift.

Noise grows with the limit, so the value taken is the mean over the first stretch, from 0.6, 1, 1.4 or 2 ps to twice that, in which the integral rises by under 15%. Half that stretch's change is added to its error in quadrature. Failing such a stretch the last is used, and gives only a lower limit if the rise is larger than the error. At 1090 K it is 0.32 ± 0.06 mPa s, from 0.6 to 1.2 ps.
